# The statistical mechanics of Sc5Sb2H21

The nominal charges in Sc5Sb2H21 are Sc +3, Sb +3 and H -1. This works out the orderings within each of its polymorphs, which polymorph is lowest at each temperature, and whether it would split into other compounds. These energies come from a learned interatomic potential, not from DFT, and are for static structures at zero pressure. Heights are in meV per atom above the lowest state that the search found. A structure is given by its space group, its conventional cell in Å and degrees, and one atom of each site, with its Wyckoff position and fractional coordinates. Wave vectors and meshes refer to the primitive cell that was calculated, which isn't always the one printed. An atom's neighbours are those within 1.2 times the distance of its nearest, with each distance scaled by the two atoms' covalent radii, and any within the sum of those radii.

## Exchanges

The energy in eV to exchange two atoms and relax, from the cheapest to the dearest exchange tried:
In S1, in a cell of 56 atoms: Sc with Sb, 1.55 to 7.29.
In S2, in a cell of 56 atoms: Sc with Sb, 2.91 to 6.38.
In S3, in a cell of 56 atoms: Sc with Sb, 3.90 to 7.66.
In S4, in a cell of 56 atoms: Sc with Sb, 2.58 to 6.49.
In S5, in a cell of 56 atoms: Sc with Sb, 1.92 to 5.24.
In S6, in a cell of 56 atoms: Sc with Sb, 2.64 to 6.21.
In S7, in a cell of 56 atoms: Sc with Sb, 0.02 to 5.65.
In S8, in a cell of 56 atoms: Sc with Sb, 4.10 to 7.20.
In S9, in a cell of 56 atoms: Sc with Sb, 0.09 to 6.59.
In S10, in a cell of 56 atoms: Sc with Sb, 0.39 to 6.40.
In S11, in a cell of 56 atoms: Sc with Sb, 0.09 to 6.42.
In S12, in a cell of 56 atoms: Sc with Sb, 2.02 to 7.62.

## Competing phases

33 phases of these elements were relaxed in the same potential. They are known or predicted structures, some with an element swapped. The lowest mixture of them with the composition Sc5Sb2H21, by shares of the atoms, with formation energies in eV per atom:
0.0714 of Sb (R-3m), 0.0000
0.7143 of ScH3 (P63), -0.5465
0.2143 of H2 (Cmce), -0.0003
The mixture's formation energy is -0.3904 and that of the lowest state of Sc5Sb2H21 is -0.3186 eV per atom, so the crystal lies 71.8 meV/atom above the mixture at 0 K, without zero-point energy. At 0 K in this potential, Sc5Sb2H21 is unstable against decomposition into Sb, ScH3 and H2. A competing phase that the list lacks would raise that height.

Other phases, with the space group that each started in, its formation energy in eV per atom and its height in meV per atom above that mixture's plane:
ScH3 (P63cm) -0.546, 0
H2 (P63/mmc) 0.000, 0
H2 (I4/mmm) 0.000, +1
ScH3 (P63/mmc) -0.537, +9
Sc2SbH4 (R-3m) -0.615, +9
Sc10H21 (P-1) -0.681, +24
ScH2 (Fm-3m) -0.704, +24
ScSb (Fm-3m) -1.064, +29
Sb (Pm-3m) 0.044, +44
Sb (Pmma) 0.044, +44
Sc4Sb3 (I-43d) -0.982, +266
Sc2H3 (P-4m2) -0.593, +282
Sc3Sb2 (Pnma) -0.924, +388
Sc3Sb2 (P4/m) -0.923, +388
Sc5Sb3 (Pnma) -0.941, +425
Sc5Sb3 (P63/mcm) -0.930, +436
ScH (P-3m1) -0.498, +595
Sc2Sb (P4/nmm) -0.855, +602
Sc7Sb3 (I4/mcm) -0.753, +776
Sc7Sb3 (P63mc) -0.709, +820
Sc5Sb2 (Cmcm) -0.718, +843
Sc3H2 (P63/mmc) -0.416, +895
Sc3Sb (P42/n) -0.617, +1022
Sc2H (Pna21) -0.344, +1113
Sc3H (Pmma) -0.258, +1381
Sc8H (P-3m1) -0.087, +1855
Sc (P63/mmc) 0.000, +2185
Sc (Fm-3m) 0.056, +2242
Sc (Im-3m) 0.091, +2276

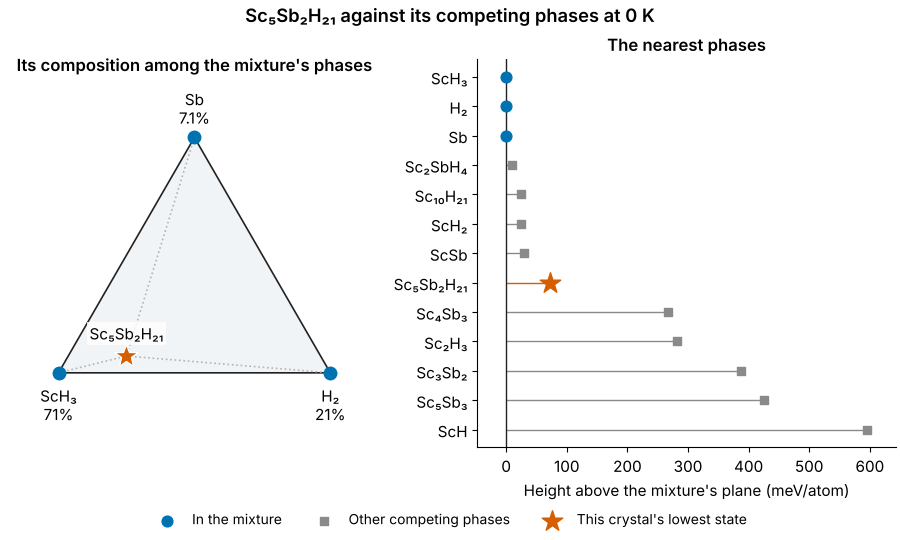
At 0 K the lowest state of Sc5Sb2H21 lies 71.8 meV/atom above the lowest mixture of the competing phases that were tried, which by shares of the atoms is 71% ScH3, 21% H2 and 7.1% Sb. On the right, the lowest form of each nearby phase is set against a plane through the mixture's energies.

## The polymorphs against temperature

A polymorph is one ordered structure, or one framework with all its orderings, and states of nearly the same structure count as one. Its free energy is its static energy, with the free energy of its own orderings if it has any, plus harmonic vibrations, which for a framework are interpolated between those of up to three orderings. The symmetry copies of a framework's lowest ordering don't count as entropy in it. Polymorphs don't mix: at each temperature the crystal takes the one of lowest free energy. The harmonic estimate flatters floppy frameworks, above all when hot, and knows nothing of melting. Orderings are worked out for only a few frameworks at most, so any other polymorph has no entropy of mixing, and its free energy is an upper bound.

The polymorphs in order of free energy at 300 K, with the space group (at a tolerance of its own, so it can differ from the other tables') and the volume in Å³/atom of the lowest state, and the energy in meV per atom above the products: static, and then the free energy at 100, 300, 600 and 900 K:
S151, P1, 12.52: +83.8; +95.2, +139.3, +202.4, +261.0 (soft modes, so its free energy is rough)
S183, P1, 12.91: +85.2; +97.3, +139.6, +199.8, +255.6 (soft modes, so its free energy is rough)
S11, P1, 12.10: +73.9; +92.0, +140.8, +215.3, +286.8 (soft modes, so its free energy is rough)
S19, P1, 12.16: +75.7; +93.1, +141.1, +214.1, +284.1 (soft modes, so its free energy is rough)
S377, P1, 13.21: +89.4; +100.5, +141.5, +198.6, +251.0 (soft modes, so its free energy is rough)
S25, P1, 12.07: +76.6; +94.7, +142.2, +214.0, +282.6 (soft modes, so its free energy is rough)
S4, P1, 11.86: +72.5; +92.2, +142.3, +219.3, +293.4 (soft modes, so its free energy is rough)
S288, P1, 12.55: +87.7; +99.2, +142.8, +205.2, +262.9 (soft modes, so its free energy is rough)
S219, P1, 12.59: +86.2; +98.1, +142.9, +207.4, +267.2 (soft modes, so its free energy is rough)
S451, P1, 13.15: +90.5; +101.8, +143.1, +200.7, +253.5 (soft modes, so its free energy is rough)
S18, P1, 12.02: +75.5; +94.6, +143.4, +217.4, +288.3 (soft modes, so its free energy is rough)
S344, P1, 13.00: +88.8; +101.0, +143.7, +204.4, +260.7 (soft modes, so its free energy is rough)
S2, P1, 11.46: +72.2; +92.7, +143.8, +222.5, +298.3
S7, P1, 11.84: +73.4; +94.2, +144.1, +220.4, +293.9 (soft modes, so its free energy is rough)
S5, P1, 11.55: +73.0; +94.1, +144.1, +220.8, +294.6 (soft modes, so its free energy is rough)
S278, P1, 12.89: +87.5; +100.9, +144.2, +206.4, +264.4 (soft modes, so its free energy is rough)
S3, P1, 11.81: +72.3; +93.5, +144.3, +222.0, +296.7
S302, P1, 12.56: +88.0; +101.5, +144.7, +206.0, +262.6 (soft modes, so its free energy is rough)
S10, P1, 11.49: +73.8; +94.0, +144.8, +222.9, +298.0 (soft modes, so its free energy is rough)
S481, P1, 13.26: +91.1; +103.3, +144.9, +203.7, +257.9 (soft modes, so its free energy is rough)
S9, P1, 11.97: +73.7; +94.9, +145.5, +223.0, +297.4 (soft modes, so its free energy is rough)
S597, P1, 13.30: +92.5; +104.4, +146.5, +206.0, +261.1 (soft modes, so its free energy is rough)
S632, P1, 13.07: +93.1; +104.7, +146.5, +205.2, +259.1 (soft modes, so its free energy is rough)
S642, P1, 13.29: +93.2; +105.5, +146.9, +205.2, +259.0 (soft modes, so its free energy is rough)
S567, P1, 13.13: +92.3; +104.8, +146.9, +206.4, +261.3 (soft modes, so its free energy is rough)
S82, P1, 11.70: +80.9; +97.9, +147.6, +221.7, +292.1 (soft modes, so its free energy is rough)
S782, P1, 13.20: +95.2; +106.8, +148.2, +206.0, +259.1 (soft modes, so its free energy is rough)
S8, P1, 10.87: +73.6; +95.9, +148.6, +229.1, +306.2
S1, P1, 11.13: +71.8; +95.3, +148.9, +231.4, +311.0
S1035, P1, 13.53: +98.8; +109.4, +149.6, +205.5, +256.7 (soft modes, so its free energy is rough)
S6, P1, 10.65: +73.2; +96.6, +150.5, +233.1, +312.4
S1459, P1, 13.20: +103.8; +113.8, +154.0, +209.6, +260.4 (soft modes, so its free energy is rough)

Would Sc5Sb2H21 split into other compounds? At each temperature in K, its lowest polymorph, that polymorph's free energy in meV per atom above the products', so that it splits where this is positive, and the reaction:
0 (static): S1, +71.8; Sc5Sb2H21 → 2 Sb + 5 ScH3 + 6 H (as solid H2)
100: S11, +92.0; Sc5Sb2H21 → 2 ScSb + 3 ScH3 + 6 H2 (gas)
200: S11, +115.8; 2 Sc5Sb2H21 → 6 ScH2 + 4 ScSb + 15 H2 (gas)
300: S151, +139.3; 2 Sc5Sb2H21 → 6 ScH2 + 4 ScSb + 15 H2 (gas)
450: S183, +170.3; 2 Sc5Sb2H21 → 6 ScH2 + 4 ScSb + 15 H2 (gas)
600: S377, +198.6; 2 Sc5Sb2H21 → 6 ScH2 + 4 ScSb + 15 H2 (gas)
750: S377, +225.3; 2 Sc5Sb2H21 → 6 ScH2 + 4 ScSb + 15 H2 (gas)
900: S377, +251.0; 2 Sc5Sb2H21 → 6 ScH2 + 4 ScSb + 15 H2 (gas)

In this potential, at 100 K Sc5Sb2H21 is unstable, and would split into ScH3, ScSb and H2 gas; at 200, 300, 450, 600, 750 and 900 K it is unstable, and would split into ScH2, ScSb and H2 gas. The products are the lowest mixture of the competing phases at each temperature, as ordered harmonic solids or ideal gases at 1 bar. There are no liquids, so a temperature at which a gas appears is rough. They form no solid solutions, which flatters a hot crystal. Nothing here says how fast it would split. Among the products at 0 K, ScH3 came from a known structure with an element swapped.

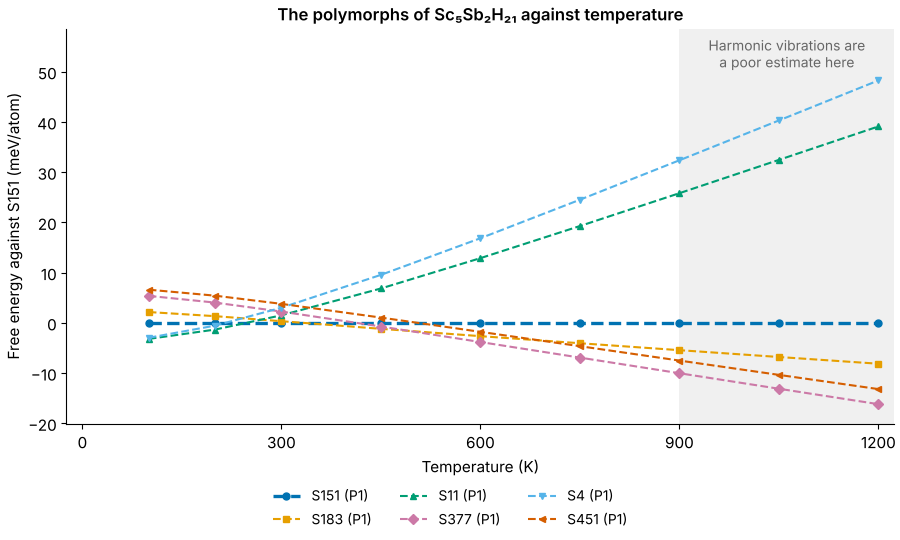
The free energies of the 6 polymorphs that come nearest to the lowest at some temperature up to 900 K, each with harmonic vibrations and any orderings of its own. The lowest is S11 from 100 to 200 K, S151 at 300 K, S183 at 450 K and S377 from 600 to 900 K. The next is S183 at 300 K, 0.3 meV/atom higher, and S451 at 900 K, 2.5 meV/atom higher. Dashed lines are rough: S151, S183, S11, S377, S4 and S451 owe much to soft modes, where the harmonic estimate is poor.

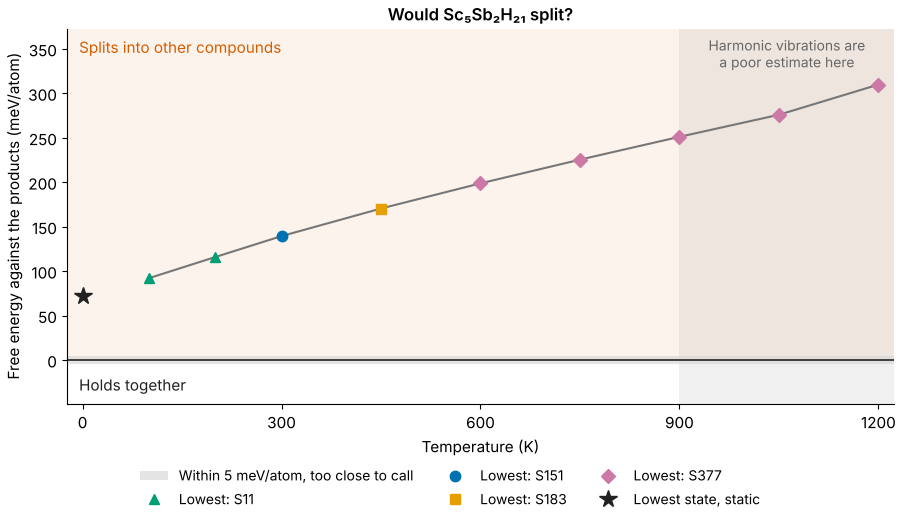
The free energy of the lowest polymorph against the lowest products at each temperature, in the learned potential with harmonic vibrations on both sides. It lies at +139.3 meV/atom at 300 K and +251.0 at 900 K. S151, S183, S11 and S377 owe much to soft modes, where the harmonic estimate is poor. The products are ScH2, ScSb and H2 gas at 300 K, and the same at 900 K. By 1200 K they are Sc5Sb3, ScH2 and H2 gas. They form no solid solutions, and nothing is allowed to melt.
